# The electronic properties of each polymorph of K2Ti3Al4SN8

The nominal charges in K2Ti3Al4SN8 are K +1, Ti +4, Al +3, S -2 and N -3. A search with a learned interatomic potential found its low states, of which a few were chosen to stand for the rest. The states were relaxed in DFT (VASP 6.6.1, r²SCAN+rVV10, PAW, a cutoff of 600 eV, no spin-orbit coupling and no U), keeping their symmetry. They were picked by the potential's energies, as the lowest states of the close polymorphs and of some unlike ones, with samples of the orderings, so some low states are left out. The relaxations used a coarser k-mesh than the final energies and bands. A structure is given by its space group, its conventional cell in Å and degrees, and one atom of each site, with its Wyckoff position and fractional coordinates. Wave vectors and meshes refer to the primitive cell that was calculated, which isn't always the one printed. An atom's neighbours are those within 1.2 times the distance of its nearest, with each distance scaled by the two atoms' covalent radii, and any within the sum of those radii.

The states, with their space group (at a looser tolerance than in the listed structures), their energy in meV per atom above the lowest in DFT and in the learned potential, their volume in Å³/atom, and their r²SCAN+rVV10 gap in eV:
F1-1 (one ordering of polymorph F3), P1: 0.0, 0.0, 13.75, metal
F3-1 (one ordering of polymorph F3), P1: 0.0, 0.0, 13.76, metal
F2-1 (one ordering of polymorph F2), P1: 0.0, +0.1, 13.75, metal
F2-2 (an ordering of polymorph F2), Pm: +0.2, +0.5, 13.63, metal
F1-4 (an ordering of polymorph F3), P1: +1.4, +1.5, 13.76, metal, not fully relaxed
F1-3 (an ordering of polymorph F3), Cm: +1.5, +1.4, 13.76, metal
F2-3 (an ordering of polymorph F2), P1: +1.6, +1.5, 13.75, metal
F3-4 (an ordering of polymorph F3), P1: +1.6, +1.5, 13.76, metal
F2-4 (an ordering of polymorph F2), Pm: +1.7, +2.0, 13.65, metal
S37 (an ordered state), P1: +19.9, +19.5, 13.90, metal
F1-6 (an ordering of polymorph F3), P1: +24.0, +26.1, 13.81, metal
F3-6 (an ordering of polymorph F3), P1: +25.2, +27.6, 13.79, metal
S251 (an ordered state), Cm: +40.1, +39.1, 13.83, 1.33 (2.42 in the hybrid)
F1-SQS (a special quasirandom structure of polymorph F3), P1: +129.8, +139.9, 14.01, metal

The polymorphs in DFT, with the static energy of the lowest state calculated for each, in meV per atom above the lowest of all and then against the competing mixture:
F3: 0.0, +113.4
F2: 0.0, +113.4
S37: +19.9, +133.3
S251: +40.1, +153.5
Of the potential's leading polymorphs, S62, S50 and S66 have no DFT result.
In static DFT K2Ti3Al4SN8 lies 113.4 meV/atom above AlN, N2, K2S and TiN, which are DFT's lowest mixture of the solids that the potential put in a mixture at any temperature. With the potential's free energies shifted by DFT, the lowest polymorph with DFT and its free energy above the products in meV per atom are F3 at +114.2 at 100 K, F3 at +122.2 at 300 K, F3 at +128.0 at 450 K, F3 at +133.8 at 600 K and F3 at +144.9 at 900 K. On that basis, at 100, 300, 450, 600 and 900 K K2Ti3Al4SN8 is unstable, and would split into AlN, K2S, TiN and N2 gas.

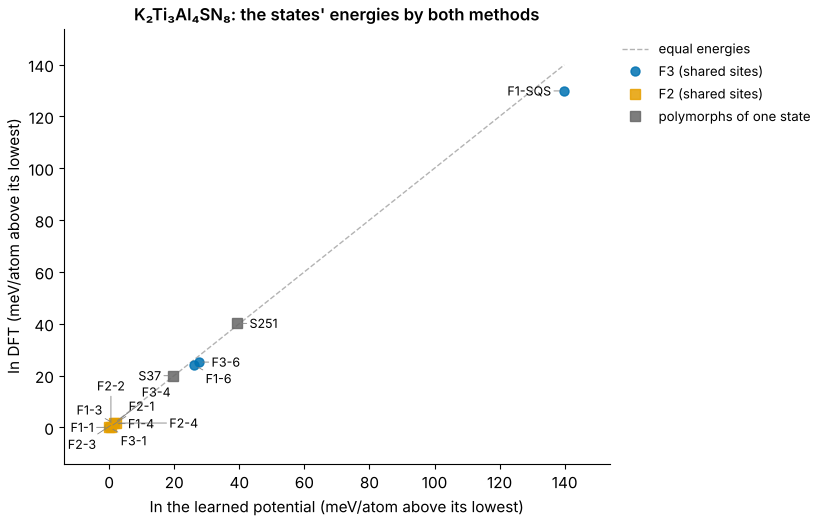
The static energies of the 14 states calculated in r²SCAN+rVV10 against the learned potential's, by polymorph. Both put F1-1 lowest. After a common shift the two differ by 2.7 meV/atom, as a root mean square.

## Each polymorph's properties

Each polymorph has its own properties, averaged over its own orderings and no others. An ordering's share is the potential's, for all the orderings that it stands for, times the Boltzmann factor of what DFT changes in the energy of its cell. Where one ordering's DFT energy is rough, its polymorph keeps the potential's shares, and DFT moves no weight. An error of 1 meV per atom in a large cell is several kT, so DFT's shares can fall on one ordering by chance, and the average under the potential's own shares follows in brackets. The spread is that over the orderings. The polymorphs' properties are for static structures, with no thermal expansion and no shift of the gap by vibrations.

Polymorph F3 at 100 K: F1-1 100%. That is 1.0 effective orderings, and the weights are the potential's.
volume: 13.75 Å³/atom, spread 0.00 (13.75)
share that is metallic: 1.00
r²SCAN+rVV10 gap: 0.000 eV
density of states at the Fermi level: 0.106 per eV and atom, spread 0.001 (0.106)

Polymorph F3 at 200 K: F3-1 91%, F3-4 9.2%. That is 1.2 effective orderings, and DFT moved 3.0% of the weight.
volume: 13.76 Å³/atom, spread 0.00 (13.76)
share that is metallic: 1.00
r²SCAN+rVV10 gap: 0.000 eV
density of states at the Fermi level: 0.106 per eV and atom, spread 0.003 (0.106)

Polymorph F3 at 300 K: F3-1 76%, F3-4 24%. That is 1.6 effective orderings, and DFT moved 4.0% of the weight.
volume: 13.76 Å³/atom, spread 0.00 (13.76)
share that is metallic: 1.00
r²SCAN+rVV10 gap: 0.000 eV
density of states at the Fermi level: 0.105 per eV and atom, spread 0.004 (0.104)

Polymorph F3 at 450 K: F3-1 60%, F3-4 40%. That is 1.9 effective orderings, and DFT moved 3.4% of the weight.
volume: 13.76 Å³/atom, spread 0.00 (13.76)
share that is metallic: 1.00
r²SCAN+rVV10 gap: 0.000 eV
density of states at the Fermi level: 0.103 per eV and atom, spread 0.004 (0.103)

Polymorph F3 at 600 K: F3-1 51%, F3-4 49%. That is 2.0 effective orderings, and DFT moved 2.6% of the weight.
volume: 13.76 Å³/atom, spread 0.00 (13.76)
share that is metallic: 1.00
r²SCAN+rVV10 gap: 0.000 eV
density of states at the Fermi level: 0.102 per eV and atom, spread 0.004 (0.102)

Polymorph F3 at 750 K: F3-4 55%, F3-1 45%. That is 2.0 effective orderings, and DFT moved 2.1% of the weight.
volume: 13.76 Å³/atom, spread 0.00 (13.76)
share that is metallic: 1.00
r²SCAN+rVV10 gap: 0.000 eV
density of states at the Fermi level: 0.102 per eV and atom, spread 0.004 (0.102)

Polymorph F3 at 900 K: F3-4 59%, F3-1 41%. That is 1.9 effective orderings, and DFT moved 1.7% of the weight.
volume: 13.76 Å³/atom, spread 0.00 (13.76)
share that is metallic: 1.00
r²SCAN+rVV10 gap: 0.000 eV
density of states at the Fermi level: 0.102 per eV and atom, spread 0.004 (0.102)

Polymorph F3 at 1050 K: F3-4 61%, F3-1 39%. That is 1.9 effective orderings, and DFT moved 1.4% of the weight.
volume: 13.76 Å³/atom, spread 0.00 (13.76)
share that is metallic: 1.00
r²SCAN+rVV10 gap: 0.000 eV
density of states at the Fermi level: 0.101 per eV and atom, spread 0.004 (0.101)

Polymorph F3 at 1200 K: F3-4 63%, F3-1 37%. That is 1.9 effective orderings, and DFT moved 1.2% of the weight.
volume: 13.76 Å³/atom, spread 0.00 (13.76)
share that is metallic: 1.00
r²SCAN+rVV10 gap: 0.000 eV
density of states at the Fermi level: 0.101 per eV and atom, spread 0.004 (0.101)

Polymorph F3 at 1500 K: F3-4 66%, F3-1 34%. That is 1.8 effective orderings, and DFT moved 0.9% of the weight.
volume: 13.76 Å³/atom, spread 0.00 (13.76)
share that is metallic: 1.00
r²SCAN+rVV10 gap: 0.000 eV
density of states at the Fermi level: 0.101 per eV and atom, spread 0.004 (0.101)

Polymorph F3 at 1800 K: F3-4 67%, F3-1 32%. That is 1.8 effective orderings, and DFT moved 0.8% of the weight.
volume: 13.76 Å³/atom, spread 0.00 (13.76)
share that is metallic: 1.00
r²SCAN+rVV10 gap: 0.000 eV
density of states at the Fermi level: 0.101 per eV and atom, spread 0.004 (0.101)

Polymorph F2 at 100 K: F2-1 68%, F2-2 32%. That is 1.8 effective orderings, and DFT moved 20% of the weight.
volume: 13.71 Å³/atom, spread 0.06 (13.74)
share that is metallic: 1.00
r²SCAN+rVV10 gap: 0.000 eV
density of states at the Fermi level: 0.095 per eV and atom, spread 0.002 (0.094)

Polymorph F2 at 200 K: F2-1 57%, F2-2 39%, F2-3 2.0%, F2-4 1.8%. That is 2.1 effective orderings, and DFT moved 14% of the weight.
volume: 13.70 Å³/atom, spread 0.06 (13.72)
share that is metallic: 1.00
r²SCAN+rVV10 gap: 0.000 eV
density of states at the Fermi level: 0.095 per eV and atom, spread 0.002 (0.095)

Polymorph F2 at 300 K: F2-1 50%, F2-2 39%, F2-3 5.4%, F2-4 5.1%. That is 2.4 effective orderings, and DFT moved 10% of the weight.
volume: 13.70 Å³/atom, spread 0.06 (13.71)
share that is metallic: 1.00
r²SCAN+rVV10 gap: 0.000 eV
density of states at the Fermi level: 0.095 per eV and atom, spread 0.002 (0.095)

Polymorph F2 at 450 K: F2-1 44%, F2-2 37%, F2-3 10%, F2-4 9.4%. That is 2.9 effective orderings, and DFT moved 7.4% of the weight.
volume: 13.70 Å³/atom, spread 0.06 (13.71)
share that is metallic: 1.00
r²SCAN+rVV10 gap: 0.000 eV
density of states at the Fermi level: 0.095 per eV and atom, spread 0.002 (0.095)

Polymorph F2 at 600 K: F2-1 40%, F2-2 35%, F2-3 13%, F2-4 13%. That is 3.2 effective orderings, and DFT moved 5.8% of the weight.
volume: 13.70 Å³/atom, spread 0.06 (13.70)
share that is metallic: 1.00
r²SCAN+rVV10 gap: 0.000 eV
density of states at the Fermi level: 0.096 per eV and atom, spread 0.002 (0.095)

Polymorph F2 at 750 K: F2-1 37%, F2-2 33%, F2-3 15%, F2-4 15%. That is 3.4 effective orderings, and DFT moved 4.7% of the weight.
volume: 13.70 Å³/atom, spread 0.06 (13.70)
share that is metallic: 1.00
r²SCAN+rVV10 gap: 0.000 eV
density of states at the Fermi level: 0.096 per eV and atom, spread 0.002 (0.095)

Polymorph F2 at 900 K: F2-1 35%, F2-2 32%, F2-3 17%, F2-4 16%. That is 3.6 effective orderings, and DFT moved 4.0% of the weight.
volume: 13.70 Å³/atom, spread 0.06 (13.70)
share that is metallic: 1.00
r²SCAN+rVV10 gap: 0.000 eV
density of states at the Fermi level: 0.096 per eV and atom, spread 0.002 (0.095)

Polymorph F2 at 1050 K: F2-1 34%, F2-2 31%, F2-3 18%, F2-4 17%. That is 3.7 effective orderings, and DFT moved 3.5% of the weight.
volume: 13.70 Å³/atom, spread 0.06 (13.70)
share that is metallic: 1.00
r²SCAN+rVV10 gap: 0.000 eV
density of states at the Fermi level: 0.096 per eV and atom, spread 0.002 (0.095)

Polymorph F2 at 1200 K: F2-1 32%, F2-2 31%, F2-3 19%, F2-4 18%. That is 3.7 effective orderings, and DFT moved 3.1% of the weight.
volume: 13.70 Å³/atom, spread 0.06 (13.70)
share that is metallic: 1.00
r²SCAN+rVV10 gap: 0.000 eV
density of states at the Fermi level: 0.096 per eV and atom, spread 0.002 (0.095)

Polymorph F2 at 1500 K: F2-1 31%, F2-2 29%, F2-3 20%, F2-4 20%. That is 3.8 effective orderings, and DFT moved 2.5% of the weight.
volume: 13.70 Å³/atom, spread 0.06 (13.70)
share that is metallic: 1.00
r²SCAN+rVV10 gap: 0.000 eV
density of states at the Fermi level: 0.096 per eV and atom, spread 0.002 (0.096)

Polymorph F2 at 1800 K: F2-1 30%, F2-2 29%, F2-4 21%, F2-3 21%. That is 3.9 effective orderings, and DFT moved 2.1% of the weight.
volume: 13.70 Å³/atom, spread 0.06 (13.70)
share that is metallic: 1.00
r²SCAN+rVV10 gap: 0.000 eV
density of states at the Fermi level: 0.096 per eV and atom, spread 0.002 (0.096)

Polymorph S37, which is taken as one ordered structure:
volume: 13.90 Å³/atom
share that is metallic: 1.00
r²SCAN+rVV10 gap: 0.000 eV
density of states at the Fermi level: 0.150 per eV and atom

Polymorph S251, which is taken as one ordered structure:
volume: 13.83 Å³/atom
r²SCAN+rVV10 gap: 1.327 eV
r²SCAN+rVV10 direct gap: 1.327 eV
gap in the hybrid: 2.419 eV
mean inverse hole mass: 1.34 per electron mass
mean inverse electron mass: 0.76 per electron mass
framework's ε∞: 5.87

The average density of states at the Fermi level of polymorph F3 at 300 K, as each ordering's share times its value:
F3-1: 0.7607 × 0.107 = 0.0814
F3-4: 0.2393 × 0.098 = 0.0234
The sum is 0.1048 over shares of 1.0000, which gives 0.105 per eV and atom.

The average density of states at the Fermi level of polymorph F3 at 900 K, as each ordering's share times its value:
F3-4: 0.5874 × 0.098 = 0.0575
F3-1: 0.4126 × 0.107 = 0.0441
The sum is 0.1017 over shares of 1.0000, which gives 0.102 per eV and atom.

The average density of states at the Fermi level of polymorph F2 at 300 K, as each ordering's share times its value:
F2-1: 0.5024 × 0.093 = 0.0469
F2-2: 0.3931 × 0.098 = 0.0385
F2-3: 0.0539 × 0.096 = 0.0052
F2-4: 0.0505 × 0.094 = 0.0048
The sum is 0.0954 over shares of 1.0000, which gives 0.095 per eV and atom.

The average density of states at the Fermi level of polymorph F2 at 900 K, as each ordering's share times its value:
F2-1: 0.3494 × 0.093 = 0.0326
F2-2: 0.3220 × 0.098 = 0.0316
F2-3: 0.1660 × 0.096 = 0.0160
F2-4: 0.1625 × 0.094 = 0.0153
The sum is 0.0955 over shares of 0.9999, which gives 0.095 per eV and atom.

The mean density of states of polymorph F3 at 300 K, per eV and atom, every 0.2 eV from -8 eV, with each ordering's valence top or Fermi level at 0:
0.21 0.24 0.22 0.21 0.26 0.28 0.31 0.28 0.29 0.36 0.39 0.42 0.39 0.54 0.53 0.54 0.77 0.86 0.80 0.72 0.76 0.86 0.93 0.72 0.56 0.52 0.37 0.42 0.33 0.15 0.09 0.09 0.08 0.04 0.01 0.00 0.01 0.04 0.05 0.03 0.09 0.25 0.34 0.22 0.30 0.53 0.54 0.55 0.60 0.77 0.55 0.55 0.37 0.26 0.17 0.25 0.23 0.41 0.61 0.62 0.41 0.44 0.56 0.49 0.49

The mean density of states of polymorph F3 at 900 K, per eV and atom, every 0.2 eV from -8 eV, with each ordering's valence top or Fermi level at 0:
0.21 0.24 0.22 0.21 0.26 0.28 0.31 0.28 0.28 0.36 0.39 0.42 0.40 0.54 0.53 0.54 0.77 0.86 0.79 0.74 0.76 0.87 0.93 0.71 0.54 0.51 0.38 0.43 0.34 0.14 0.09 0.09 0.08 0.04 0.01 0.00 0.01 0.03 0.03 0.05 0.08 0.24 0.34 0.22 0.30 0.53 0.53 0.58 0.60 0.76 0.55 0.55 0.37 0.26 0.19 0.24 0.23 0.41 0.59 0.61 0.40 0.46 0.57 0.50 0.50

The mean density of states of polymorph F2 at 300 K, per eV and atom, every 0.2 eV from -8 eV, with each ordering's valence top or Fermi level at 0:
0.19 0.22 0.23 0.22 0.27 0.27 0.31 0.28 0.27 0.34 0.42 0.42 0.37 0.50 0.56 0.53 0.74 0.84 0.79 0.75 0.73 0.85 0.88 0.79 0.60 0.51 0.43 0.46 0.32 0.13 0.12 0.14 0.06 0.03 0.04 0.00 0.02 0.02 0.02 0.04 0.08 0.23 0.31 0.22 0.27 0.52 0.57 0.57 0.54 0.76 0.61 0.58 0.37 0.26 0.23 0.19 0.20 0.41 0.56 0.61 0.43 0.46 0.57 0.51 0.49

The mean density of states of polymorph F2 at 900 K, per eV and atom, every 0.2 eV from -8 eV, with each ordering's valence top or Fermi level at 0:
0.19 0.22 0.23 0.22 0.27 0.27 0.31 0.28 0.26 0.34 0.43 0.42 0.37 0.50 0.56 0.54 0.74 0.84 0.79 0.74 0.72 0.86 0.88 0.79 0.59 0.51 0.43 0.46 0.32 0.13 0.13 0.15 0.06 0.03 0.04 0.00 0.02 0.02 0.02 0.04 0.08 0.22 0.31 0.22 0.27 0.52 0.58 0.58 0.54 0.76 0.61 0.58 0.36 0.26 0.23 0.19 0.20 0.41 0.56 0.61 0.43 0.46 0.57 0.52 0.49

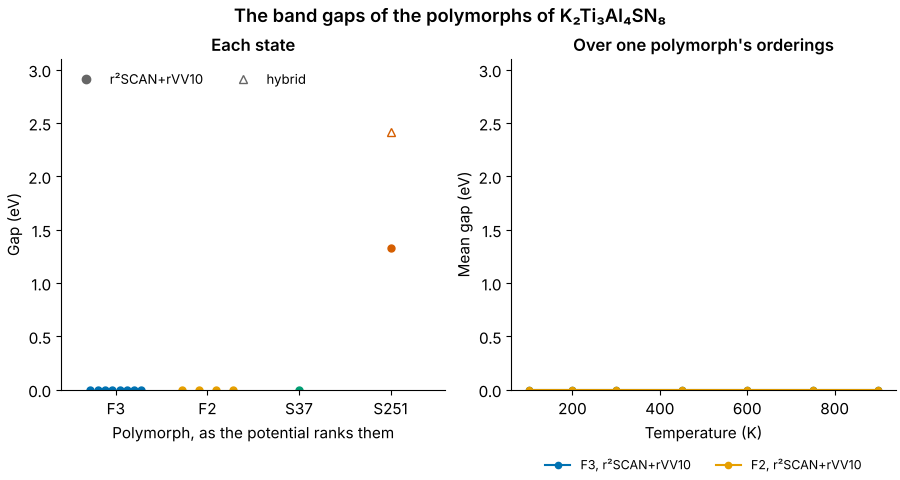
Left, the gaps of each polymorph's states that have DFT, with the hybrid's as triangles (a metal counts as 0); in r²SCAN+rVV10 F3 has 0.00 eV. Right, each polymorph with shared sites averaged over its own static orderings alone, with their spread shaded. In r²SCAN+rVV10 F3 has 0.00 eV at 300 K and 0.00 at 900 K; F2 has 0.00 eV at 300 K and 0.00 at 900 K.

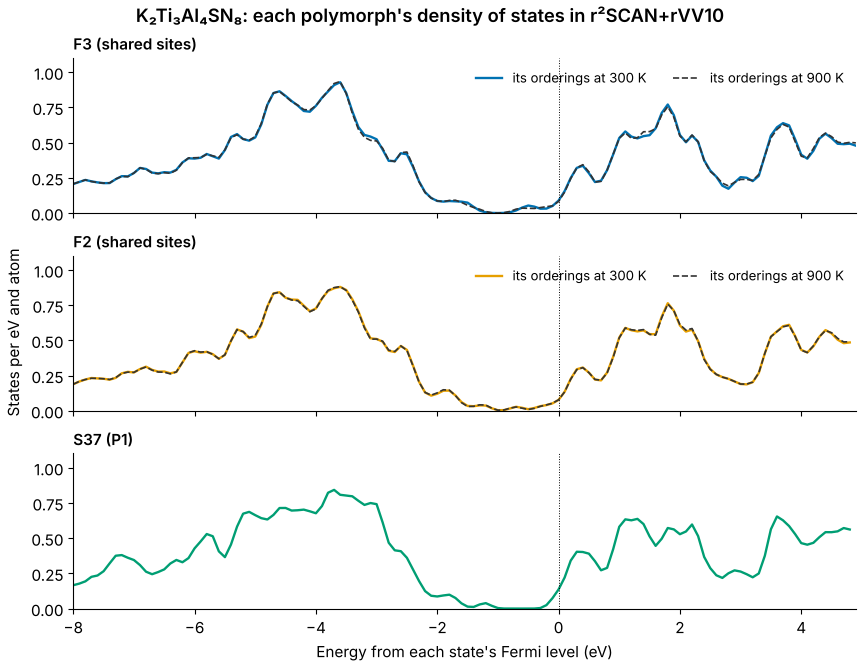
The density of states of F3, F2 and S37, the lowest 3 polymorphs in the potential at 300 K that have DFT. F3 and F2 are each averaged over its own static orderings, as weighted at 300 and 900 K. Each state's Fermi level is put at 0, and each is smeared by 0.1 eV.
